# Thermal conductivity of the lattice: MnAsTe4F, polymorph S1

The DFT runs are in VASP (r²SCAN+rVV10).

The nominal charges in MnAsTe4F are Mn +4, As +5, Te -2 and F -1.

The phonons here are calculated in the learned interatomic potential that was used for the structure search.

Phonons carry heat in two ways. Each mode travels as a particle until it is scattered, which gives κ = Σ c·v·v·τ/V from its heat capacity c, group velocity v and lifetime τ. Where branches lie closer together than their widths, heat also passes between them like a wave. That second part, the coherence, comes from the terms of the Green–Kubo formula that join two different branches at one wave vector, each weighted by a Lorentzian of their difference in frequency with the sum of their widths. It is negligible in simple crystals, but its share grows with temperature, and it can dominate in large or soft cells. Both need the modes' widths, and so the cubic part of the energy.

## Polymorph S1

The structure (14 atoms in the primitive cell) is at rest in the potential, and its harmonic constants come from a supercell of 196 atoms.

### How anharmonic it is

Six supercells were drawn at each temperature from the harmonic phonons' own distribution of displacements, with zero-point motion and without modes under 0.3 THz. The measure is the rms of the force that the harmonic constants miss, over the rms of the whole force. Perturbation theory is taken here to be rough where that passes 0.4.

| T (K) | All atoms | F | Mn | As | Te |
| --- | --- | --- | --- | --- | --- |
| 100 | 0.197 | 0.206 | 0.231 | 0.177 | 0.184 |
| 300 | 0.288 | 0.285 | 0.338 | 0.249 | 0.280 |
| 600 | 0.444 | 0.522 | 0.533 | 0.335 | 0.394 |

### Third-order force constants

Each atom of the primitive cell was moved by ±0.03 Å along each axis, together with each atom within 6.66 Å of it, in a supercell of 126 atoms. That took 22,392 supercells. From the force F on a third atom, Φ = −[F(+,+) − F(+,−) − F(−,+) + F(−,−)]/(4h²), where h is the step. The constants were kept for the 13,958 ordered sets of three atoms, the first in the primitive cell, that all lie within that range of one another. They should not depend on the order of the three, and averaging over the orders changed them by 1.26%. They should also sum to zero over any one atom, since moving the whole crystal costs nothing. The cut-off breaks that rule slightly, and restoring it changed them by 2.42%.

### Widths

A mode decays into two others, or merges with one, at a rate given by the golden rule, and its width is that rate over 2π. The sum runs over a mesh of 630 wave vectors, of which 176 are distinct, with tetrahedra for the conservation of energy. Natural isotopes add a width that doesn't depend on temperature. Widths here are full widths in THz, and a lifetime is τ = 1/(2π × width). These are the optical modes at Γ. The rule fails for a mode that is wider than its frequency, and overstates the isotopes' width in a flat branch. No separate long-range electric term is added to the phonons, so the splitting of longitudinal from transverse optical modes is missing at Γ and rough near it.

| Mode | THz | Width at 100 K | 300 K | 600 K | From isotopes | Lifetime at 300 K (ps) |
| --- | --- | --- | --- | --- | --- | --- |
| 4 | 0.94 | 0.0055 | 0.0180 | 0.0363 | 0.0001 | 8.82 |
| 5 | 1.11 | 0.0090 | 0.0297 | 0.0599 | 0.0001 | 5.34 |
| 6 | 1.17 | 0.0067 | 0.0215 | 0.0434 | 0.0001 | 7.35 |
| 7 | 1.36 | 0.0234 | 0.0777 | 0.1570 | 0.0001 | 2.05 |
| 8 | 1.42 | 0.0103 | 0.0344 | 0.0696 | 0.0003 | 4.59 |
| 9 | 1.49 | 0.0131 | 0.0420 | 0.0847 | 0.0001 | 3.78 |
| 10 | 1.66 | 0.0108 | 0.0342 | 0.0689 | 0.0007 | 4.56 |
| 11 | 1.71 | 0.0244 | 0.0796 | 0.1604 | 0.0002 | 1.99 |
| 12 | 1.88 | 0.0145 | 0.0457 | 0.0919 | 0.0003 | 3.46 |
| 13 | 2.30 | 0.0296 | 0.0943 | 0.1905 | 0.0004 | 1.68 |
| 14 | 2.32 | 0.0335 | 0.1074 | 0.2162 | 0.0009 | 1.47 |
| 15 | 2.36 | 0.0287 | 0.0929 | 0.1872 | 0.0011 | 1.69 |
| 16 | 2.46 | 0.0171 | 0.0533 | 0.1070 | 0.0015 | 2.91 |
| 17 | 2.54 | 0.0195 | 0.0637 | 0.1287 | 0.0022 | 2.41 |
| 18 | 2.70 | 0.0181 | 0.0552 | 0.1107 | 0.0020 | 2.78 |
| 19 | 2.72 | 0.0276 | 0.0911 | 0.1841 | 0.0020 | 1.71 |
| 20 | 2.86 | 0.0233 | 0.0735 | 0.1482 | 0.0019 | 2.11 |
| 21 | 3.35 | 0.0341 | 0.1217 | 0.2485 | 0.0002 | 1.31 |
| 22 | 3.47 | 0.0207 | 0.0652 | 0.1316 | 0.0046 | 2.28 |
| 23 | 3.47 | 0.0206 | 0.0640 | 0.1284 | 0.0041 | 2.34 |
| 24 | 3.56 | 0.0772 | 0.2271 | 0.4539 | 0.0030 | 0.692 |
| 25 | 3.64 | 0.0727 | 0.2141 | 0.4279 | 0.0057 | 0.724 |
| 26 | 3.90 | 0.0592 | 0.1816 | 0.3642 | 0.0001 | 0.876 |
| 27 | 4.34 | 0.0310 | 0.1177 | 0.2453 | 0.0001 | 1.35 |
| 28 | 4.42 | 0.0536 | 0.1573 | 0.3144 | 0.0008 | 1.01 |
| 29 | 4.57 | 0.0844 | 0.2442 | 0.4871 | 0.0017 | 0.647 |
| 30 | 4.88 | 0.0545 | 0.1549 | 0.3083 | 0.0040 | 1.00 |
| 31 | 4.97 | 0.0587 | 0.1724 | 0.3444 | 0.0015 | 0.915 |
| 32 | 5.16 | 0.0204 | 0.0583 | 0.1160 | 0.0057 | 2.49 |
| 33 | 5.44 | 0.0476 | 0.1363 | 0.2716 | 0.0004 | 1.16 |
| 34 | 5.70 | 0.0324 | 0.1167 | 0.2414 | 0.0007 | 1.36 |
| 35 | 5.91 | 0.0107 | 0.0311 | 0.0622 | 0.0011 | 4.95 |
| 36 | 6.02 | 0.0277 | 0.0778 | 0.1547 | 0.0010 | 2.02 |
| 37 | 6.16 | 0.0507 | 0.1586 | 0.3202 | 0.0002 | 1.00 |
| 38 | 6.20 | 0.0223 | 0.0610 | 0.1210 | 0.0009 | 2.57 |
| 39 | 9.03 | 0.1463 | 0.4321 | 0.8698 | 0.0000 | 0.368 |
| 40 | 10.02 | 0.2186 | 0.5494 | 1.0779 | 0.0000 | 0.290 |
| 41 | 10.16 | 0.4073 | 1.0625 | 2.0980 | 0.0000 | 0.150 |
| 42 | 13.28 | 0.1559 | 0.3350 | 0.6398 | 0.0000 | 0.475 |

Over the whole mesh at 300 K, with the branches numbered by frequency and the means weighted by heat capacity:

| Branch | Mean THz | Heat capacity (kJ/(m³ K)) | Mean speed (km/s) | Mean width (THz) | Particle conductivity (mW/(m K)) |
| --- | --- | --- | --- | --- | --- |
| 1 | 0.91 | 37.6 | 1.062 | 0.0407 | 171.8 |
| 2 | 1.05 | 37.6 | 1.051 | 0.0416 | 176.7 |
| 3 | 1.20 | 37.5 | 0.859 | 0.0289 | 129.6 |
| 4 | 1.31 | 37.6 | 0.638 | 0.0260 | 42.3 |
| 5 | 1.44 | 37.5 | 0.649 | 0.0265 | 43.8 |
| 6 | 1.52 | 37.5 | 0.612 | 0.0291 | 34.2 |
| 7 | 1.61 | 37.5 | 0.566 | 0.0347 | 29.5 |
| 8 | 1.71 | 37.5 | 0.548 | 0.0383 | 23.3 |
| 9 | 1.88 | 37.4 | 0.659 | 0.0458 | 30.9 |
| 10 | 1.99 | 37.4 | 0.780 | 0.0599 | 40.5 |
| 11 | 2.13 | 37.3 | 0.656 | 0.0572 | 21.3 |
| 12 | 2.23 | 37.3 | 0.541 | 0.0652 | 13.0 |
| 13 | 2.34 | 37.3 | 0.491 | 0.0697 | 10.2 |
| 14 | 2.43 | 37.2 | 0.429 | 0.0729 | 7.6 |
| 15 | 2.54 | 37.2 | 0.496 | 0.0744 | 9.8 |
| 16 | 2.63 | 37.2 | 0.396 | 0.0718 | 5.4 |
| 17 | 2.73 | 37.1 | 0.544 | 0.0753 | 9.4 |
| 18 | 2.87 | 37.0 | 0.617 | 0.0854 | 12.0 |
| 19 | 2.97 | 37.0 | 0.507 | 0.0799 | 8.6 |
| 20 | 3.12 | 36.9 | 0.544 | 0.0935 | 9.5 |
| 21 | 3.35 | 36.8 | 0.246 | 0.1375 | 1.2 |
| 22 | 3.43 | 36.8 | 0.413 | 0.1695 | 2.4 |
| 23 | 3.58 | 36.7 | 0.448 | 0.1588 | 3.3 |
| 24 | 3.67 | 36.6 | 0.432 | 0.1319 | 4.2 |
| 25 | 3.84 | 36.5 | 0.555 | 0.0996 | 9.4 |
| 26 | 4.04 | 36.4 | 0.761 | 0.1035 | 14.5 |
| 27 | 4.23 | 36.3 | 0.802 | 0.1041 | 18.1 |
| 28 | 4.49 | 36.1 | 0.639 | 0.1090 | 8.6 |
| 29 | 4.77 | 35.9 | 0.463 | 0.1322 | 5.4 |
| 30 | 4.89 | 35.8 | 0.379 | 0.1512 | 3.4 |
| 31 | 5.00 | 35.8 | 0.379 | 0.1375 | 3.2 |
| 32 | 5.17 | 35.6 | 0.380 | 0.0907 | 5.0 |
| 33 | 5.45 | 35.4 | 0.686 | 0.1184 | 13.2 |
| 34 | 5.61 | 35.3 | 0.330 | 0.0749 | 4.7 |
| 35 | 5.79 | 35.1 | 0.221 | 0.0587 | 2.5 |
| 36 | 5.86 | 35.1 | 0.261 | 0.0567 | 4.2 |
| 37 | 6.30 | 34.7 | 1.195 | 0.2438 | 14.3 |
| 38 | 6.50 | 34.5 | 0.969 | 0.3738 | 5.8 |
| 39 | 8.44 | 32.4 | 1.215 | 0.5054 | 6.7 |
| 40 | 8.74 | 32.1 | 1.557 | 0.6028 | 8.3 |
| 41 | 11.72 | 28.3 | 1.951 | 0.8683 | 7.8 |
| 42 | 13.12 | 26.4 | 0.409 | 0.6506 | 0.6 |

The heat capacity comes to 1.51 MJ/(m³ K), and the last column to 0.976 W/(m K). The mean mode moves at 0.64 km/s and has a width of 0.14 THz, against a mean spacing between branches of 13.29/42 = 0.32 THz. Weighted by the particle conductivity, the median speed is 1.36 km/s, the median lifetime 6.2 ps and the median mean free path 7.2 nm.

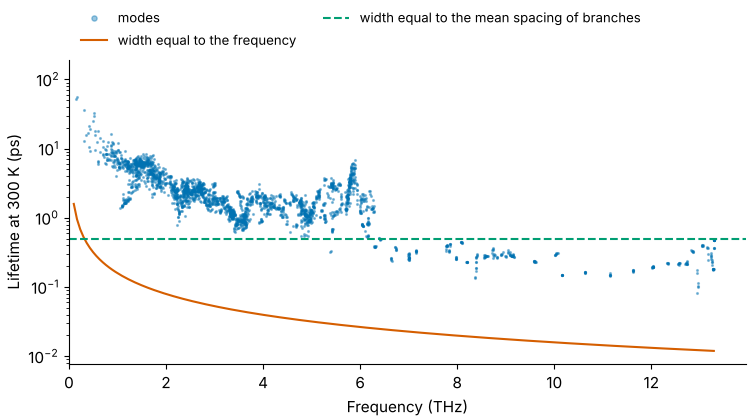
The lifetimes at 300 K of 2,500 modes of S1, picked at random from the mesh's distinct wave vectors. Modes below the dashed line overlap their neighbours, as do some above it where branches crowd. Below the solid line a mode would hardly oscillate, and none of those drawn lies there.

### The conductivity

Conductivities are in W/(m K). x, y and z are the Cartesian axes in which the conventional cell's unit vectors are a = (1.000, 0.000, 0.000), b = (0.000, 1.000, 0.000), c = (−0.422, 0.000, 0.906).

| T (K) | xx | yy | zz | yz | xz | xy | Mean as particles | Mean between branches | Mean in total | Width ÷ frequency, capped at 100%, mean by heat capacity |
| --- | --- | --- | --- | --- | --- | --- | --- | --- | --- | --- |
| 50 | 5.722 | 9.918 | 2.462 | 0.000 | −0.586 | 0.000 | 6.000 | 0.033 | 6.034 | 0.4% |
| 100 | 2.482 | 5.236 | 1.213 | 0.000 | −0.286 | 0.000 | 2.896 | 0.081 | 2.977 | 0.9% |
| 150 | 1.620 | 3.683 | 0.841 | 0.000 | −0.196 | 0.000 | 1.936 | 0.112 | 2.048 | 1.4% |
| 200 | 1.220 | 2.884 | 0.663 | 0.000 | −0.153 | 0.000 | 1.458 | 0.132 | 1.589 | 2.0% |
| 300 | 0.840 | 2.064 | 0.494 | 0.000 | −0.111 | 0.000 | 0.976 | 0.156 | 1.132 | 3.1% |
| 400 | 0.657 | 1.645 | 0.415 | 0.000 | −0.091 | 0.000 | 0.734 | 0.171 | 0.905 | 4.1% |
| 500 | 0.550 | 1.390 | 0.371 | 0.000 | −0.080 | 0.000 | 0.588 | 0.182 | 0.770 | 5.2% |
| 600 | 0.480 | 1.220 | 0.344 | 0.000 | −0.074 | 0.000 | 0.491 | 0.191 | 0.681 | 6.2% |
| 750 | 0.412 | 1.048 | 0.320 | 0.000 | −0.068 | 0.000 | 0.393 | 0.200 | 0.593 | 7.8% |
| 900 | 0.367 | 0.932 | 0.306 | 0.000 | −0.064 | 0.000 | 0.327 | 0.208 | 0.535 | 9.4% |

At 300 K the principal values are 0.461, 0.872 and 2.06, and the terms between branches give 14% of the mean. From 300 to 600 K the mean goes as T to the power −0.73, where particles with a classical heat capacity would give −1. The value at 50 K hangs on few modes, and is the least sure.

With the heat capacity C, the mean conductivity gives the diffusivity κ/C, which sets how fast a change of temperature spreads, and the effusivity √(κC), which sets how much heat a surface takes up.

| T (K) | κ (W/(m K)) | C (MJ/(m³ K)) | Diffusivity (mm²/s) | Effusivity (W √s/(m² K)) |
| --- | --- | --- | --- | --- |
| 100 | 2.98 | 1.17 | 2.55 | 1860 |
| 300 | 1.13 | 1.51 | 0.749 | 1310 |
| 600 | 0.681 | 1.56 | 0.435 | 1030 |

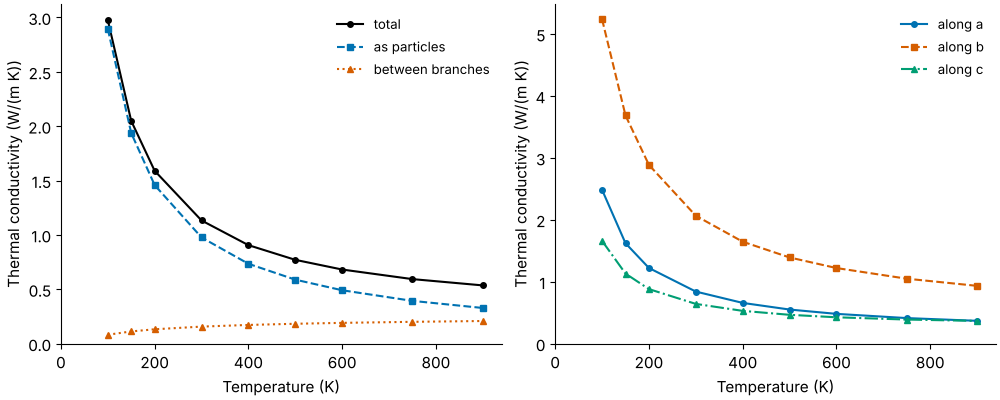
The lattice's thermal conductivity of S1, from the first run (on a mesh, with Lorentzian lines), as the mean over directions with its two parts (left), and in total along the conventional cell's axes (right).

### Which phonons carry it

| Frequency (THz) | Particle conductivity at 300 K (mW/(m K)) |
| --- | --- |
| 0.00 to 0.66 | 195.1 |
| 0.66 to 1.33 | 340.8 |
| 1.33 to 1.99 | 178.9 |
| 1.99 to 2.66 | 75.8 |
| 2.66 to 3.32 | 39.1 |
| 3.32 to 3.99 | 24.5 |
| 3.99 to 4.65 | 36.9 |
| 4.65 to 5.32 | 17.4 |
| 5.32 to 5.98 | 25.9 |
| 5.98 to 6.65 | 13.9 |
| 6.65 to 7.31 | 4.5 |
| 7.31 to 7.97 | 1.3 |
| 7.97 to 8.64 | 5.0 |
| 8.64 to 9.30 | 6.1 |
| 9.30 to 9.97 | 2.7 |
| 9.97 to 10.63 | 1.3 |
| 10.63 to 11.30 | 2.7 |
| 11.30 to 11.96 | 1.5 |
| 11.96 to 12.63 | 2.1 |
| 12.63 to 13.29 | 0.8 |

| Mean free path up to (nm) | Share of the particle conductivity |
| --- | --- |
| 0.48 | 2.2% |
| 0.96 | 7.2% |
| 1.9 | 17.8% |
| 3.9 | 31.1% |
| 7.7 | 52.0% |
| 15 | 70.5% |
| 31 | 86.5% |
| 62 | 95.5% |
| 124 | 98.4% |

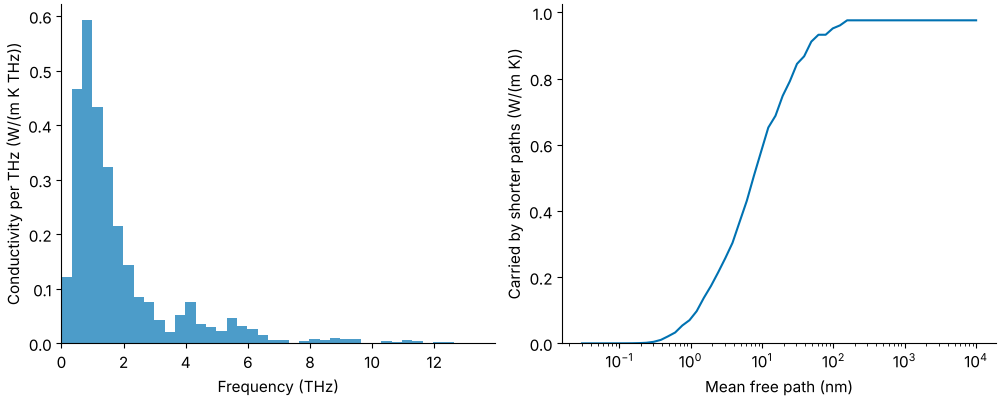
Which phonons of S1 carry the particle part of the conductivity at 300 K, by frequency (left) and accumulated over mean free path (right). Half of it comes from under 1.2 THz, and half from paths shorter than 7.2 nm.

Walls a distance L apart add a rate of about v/L to each mode. This is the mean conductivity with them, taking the terms between branches as unchanged, beside that of an isotopically pure crystal.

| T (K) | Large crystal | L = 10 nm | L = 30 nm | L = 100 nm | L = 1,000 nm | No isotopes |
| --- | --- | --- | --- | --- | --- | --- |
| 100 | 2.98 | 1.00 | 1.58 | 2.19 | 2.83 | 3.04 |
| 300 | 1.13 | 0.704 | 0.884 | 1.02 | 1.12 | 1.14 |
| 600 | 0.681 | 0.528 | 0.602 | 0.649 | 0.677 | 0.683 |

### Convergence

At 300 K, as means over directions in W/(m K):

| Run | Wave vectors | Range of the constants (Å) | As particles | Between branches | Total |
| --- | --- | --- | --- | --- | --- |
| Main | 630 | 6.66 | 0.976 | 0.156 | 1.132 |
| Coarser mesh | 200 | 6.66 | 0.914 | 0.169 | 1.082 |
| Coarser mesh and shorter range | 200 | 5.46 | 1.380 | 0.158 | 1.538 |

The bar below also uses the test against r²SCAN+rVV10 that was made for the thermal expansion, in which the potential's harmonic forces were 1.00 times DFT's, and its anharmonic ones 1.03 times.

The runs' differences give an error bar on the mean at 300 K. Where the finer mesh gives more, what a mesh misses is taken to go as its spacing. The particle part goes as the harmonic constants to the power 3.5, over the square of the cubic ones, and the coherence roughly as the root of the harmonic ones. Scaling each set to match DFT's forces gives the last two rows.

| Source | Arithmetic | Change (W/(m K)) |
| --- | --- | --- |
| Mesh, carried on to an endless one | (1.132 − 1.082)/(∛(630/200) − 1) | 0.107 |
| Range of the constants | 1.538 − 1.082 | 0.456 |
| The potential against DFT, in the particle part | 0.976 × (1.03²/1.00^3.5 − 1) | 0.059 |
| The potential against DFT, in the coherence | 0.156 × (1/√1.00 − 1) | 0.000 |

The root of the sum of their squares is 0.472 W/(m K).

A finite mesh misses the longest sound waves, and relaxation times treat collisions that keep the crystal momentum as if they resisted the flow. Both tend to make the value too low, and leaving out four-phonon scattering and defects makes it too high.

## The polymorph's values

At 300 K the mean is 1.1 ± 0.5 W/(m K). That bar is the mean's alone, and covers the mesh and the range of the third-order constants, and the potential's difference from DFT. It doesn't cover the harmonic supercell's size, four-phonon scattering, the shift of frequencies with temperature or defects, which may matter more.

At 300 K S1 conducts 0.840, 2.06 and 0.641 W/(m K) along its conventional axes a, b and c. Half of its particle part comes from mean free paths under 7.2 nm, and grains of 30 nm would bring the mean down to 0.884 W/(m K).

A screw axis or glide plane pairs bands on the zone's faces. Where the mesh has points there, their heat can be counted as coherence, so that share may be too high and the particle part too low. The total is hardly affected, but the figures for grains and free paths rest on the particle part. The formula for the coherence counts beating within one layer, chain or molecular unit as flow, even where no force joins that unit to the next. So it can overstate the conductivity across weak bonds, and with it the mean, which the bar doesn't cover. In S1 a shorter range for the third-order constants changes the value by 42%, so it isn't converged in that range. This is the lattice's part alone. If it is a metal, as in the DFT that relaxed it, the electrons carry heat too and scatter the phonons, and both are left out. The potential has no spins, so magnetic order, its heat capacity and its coupling to the lattice are left out. In S1 44% of the rms force at 600 K isn't harmonic, so its values at that temperature and above are rough. No separate long-range electric term is added to the phonons, so the splitting of longitudinal from transverse optical modes is missing at Γ and rough near it. The values are for a perfect crystal, and assume that the phase survives at each temperature.


